# Thermal conductivity of the lattice: Na5SbO, polymorph S1

The DFT runs are in VASP (r²SCAN+rVV10).

The nominal charges in Na5SbO are Na +1, Sb -3 and O -2.

The phonons here are calculated in the learned interatomic potential that was used for the structure search.

Phonons carry heat in two ways. Each mode travels as a particle until it is scattered, which gives κ = Σ c·v·v·τ/V from its heat capacity c, group velocity v and lifetime τ. Where branches lie closer together than their widths, heat also passes between them like a wave. That second part, the coherence, comes from the terms of the Green–Kubo formula that join two different branches at one wave vector, each weighted by a Lorentzian of their difference in frequency with the sum of their widths. It is negligible in simple crystals, but its share grows with temperature, and it can dominate in large or soft cells. Both need the modes' widths, and so the cubic part of the energy.

## Polymorph S1

The structure (28 atoms in the primitive cell) is at rest in the potential, and its harmonic constants come from a supercell of 252 atoms.

### How anharmonic it is

Six supercells were drawn at each temperature from the harmonic phonons' own distribution of displacements, with zero-point motion and without modes under 0.3 THz. The measure is the rms of the force that the harmonic constants miss, over the rms of the whole force. Perturbation theory is taken here to be rough where that passes 0.4.

| T (K) | All atoms | O | Na | Sb |
| --- | --- | --- | --- | --- |
| 100 | 0.248 | 0.262 | 0.248 | 0.199 |
| 300 | 0.346 | 0.367 | 0.338 | 0.336 |
| 600 | 0.468 | 0.508 | 0.460 | 0.419 |

### Third-order force constants

Each atom of the primitive cell was moved by ±0.03 Å along each axis, together with each atom within 6.01 Å of it, in a supercell of 140 atoms. That took 44,496 supercells. From the force F on a third atom, Φ = −[F(+,+) − F(+,−) − F(−,+) + F(−,−)]/(4h²), where h is the step. The constants were kept for the 27,556 ordered sets of three atoms, the first in the primitive cell, that all lie within that range of one another. They should not depend on the order of the three, and averaging over the orders changed them by 2.77%. They should also sum to zero over any one atom, since moving the whole crystal costs nothing. The cut-off breaks that rule slightly, and restoring it changed them by 1.22%.

### Widths

A mode decays into two others, or merges with one, at a rate given by the golden rule, and its width is that rate over 2π. The sum runs over a mesh of 192 wave vectors, of which 50 are distinct, with tetrahedra for the conservation of energy. Natural isotopes add a width that doesn't depend on temperature. Widths here are full widths in THz, and a lifetime is τ = 1/(2π × width). These are the optical modes at Γ. The rule fails for a mode that is wider than its frequency, and overstates the isotopes' width in a flat branch. No separate long-range electric term is added to the phonons, so the splitting of longitudinal from transverse optical modes is missing at Γ and rough near it.

| Mode | THz | Width at 100 K | 300 K | 600 K | From isotopes | Lifetime at 300 K (ps) |
| --- | --- | --- | --- | --- | --- | --- |
| 4 | 1.25 | 0.0104 | 0.0352 | 0.0714 | 0.0000 | 4.52 |
| 5 | 1.26 | 0.0274 | 0.0973 | 0.1982 | 0.0000 | 1.64 |
| 6 | 1.55 | 0.0090 | 0.0331 | 0.0677 | 0.0000 | 4.81 |
| 7 | 1.55 | 0.0078 | 0.0318 | 0.0659 | 0.0001 | 5.00 |
| 8 | 1.67 | 0.0436 | 0.1586 | 0.3238 | 0.0000 | 1.00 |
| 9 | 1.83 | 0.0156 | 0.0550 | 0.1119 | 0.0001 | 2.89 |
| 10 | 1.97 | 0.0293 | 0.1050 | 0.2140 | 0.0000 | 1.51 |
| 11 | 2.11 | 0.0353 | 0.1398 | 0.2887 | 0.0000 | 1.14 |
| 12 | 2.11 | 0.0362 | 0.1347 | 0.2762 | 0.0000 | 1.18 |
| 13 | 2.22 | 0.0386 | 0.1373 | 0.2799 | 0.0000 | 1.16 |
| 14 | 2.25 | 0.0194 | 0.0702 | 0.1432 | 0.0001 | 2.26 |
| 15 | 2.32 | 0.0101 | 0.0368 | 0.0751 | 0.0004 | 4.28 |
| 16 | 2.39 | 0.0167 | 0.0600 | 0.1223 | 0.0006 | 2.63 |
| 17 | 2.65 | 0.0306 | 0.1150 | 0.2356 | 0.0001 | 1.38 |
| 18 | 2.71 | 0.0272 | 0.0895 | 0.1809 | 0.0001 | 1.78 |
| 19 | 2.73 | 0.0229 | 0.0868 | 0.1780 | 0.0001 | 1.83 |
| 20 | 2.77 | 0.0248 | 0.0905 | 0.1848 | 0.0002 | 1.76 |
| 21 | 2.88 | 0.0334 | 0.1139 | 0.2312 | 0.0001 | 1.40 |
| 22 | 2.94 | 0.0790 | 0.2478 | 0.4985 | 0.0001 | 0.642 |
| 23 | 2.95 | 0.0312 | 0.1212 | 0.2492 | 0.0000 | 1.31 |
| 24 | 2.96 | 0.0265 | 0.1043 | 0.2148 | 0.0000 | 1.53 |
| 25 | 2.98 | 0.0391 | 0.1827 | 0.3845 | 0.0001 | 0.871 |
| 26 | 3.08 | 0.0387 | 0.1823 | 0.3839 | 0.0000 | 0.873 |
| 27 | 3.17 | 0.0924 | 0.2979 | 0.6019 | 0.0000 | 0.534 |
| 28 | 3.35 | 0.0384 | 0.1603 | 0.3334 | 0.0001 | 0.993 |
| 29 | 3.36 | 0.0227 | 0.0903 | 0.1869 | 0.0000 | 1.76 |
| 30 | 3.47 | 0.0469 | 0.2103 | 0.4412 | 0.0001 | 0.757 |
| 31 | 3.54 | 0.0535 | 0.2207 | 0.4588 | 0.0000 | 0.721 |
| 32 | 3.68 | 0.0681 | 0.2384 | 0.4869 | 0.0000 | 0.668 |
| 33 | 3.81 | 0.0549 | 0.1805 | 0.3657 | 0.0000 | 0.882 |
| 34 | 3.81 | 0.0727 | 0.2609 | 0.5335 | 0.0000 | 0.610 |
| 35 | 3.90 | 0.0938 | 0.3185 | 0.6470 | 0.0000 | 0.500 |
| 36 | 4.15 | 0.0904 | 0.3848 | 0.8030 | 0.0000 | 0.414 |
| 37 | 4.16 | 0.1215 | 0.5627 | 1.1833 | 0.0000 | 0.283 |
| 38 | 4.20 | 0.0801 | 0.3761 | 0.7935 | 0.0000 | 0.423 |
| 39 | 4.33 | 0.1199 | 0.3962 | 0.8025 | 0.0000 | 0.402 |
| 40 | 4.44 | 0.0896 | 0.2716 | 0.5451 | 0.0000 | 0.586 |
| 41 | 4.61 | 0.1375 | 0.5523 | 1.1460 | 0.0000 | 0.288 |
| 42 | 4.66 | 0.0513 | 0.1846 | 0.3795 | 0.0000 | 0.862 |
| 43 | 4.66 | 0.0725 | 0.2755 | 0.5691 | 0.0000 | 0.578 |
| 44 | 5.08 | 0.0786 | 0.3095 | 0.6408 | 0.0000 | 0.514 |
| 45 | 5.14 | 0.0624 | 0.1783 | 0.3555 | 0.0000 | 0.892 |
| 46 | 5.26 | 0.0716 | 0.2098 | 0.4196 | 0.0000 | 0.759 |
| 47 | 5.32 | 0.0687 | 0.2196 | 0.4443 | 0.0000 | 0.725 |
| 48 | 5.34 | 0.0737 | 0.2186 | 0.4381 | 0.0000 | 0.728 |
| 49 | 5.50 | 0.1034 | 0.3735 | 0.7659 | 0.0000 | 0.426 |
| 50 | 5.52 | 0.0766 | 0.2235 | 0.4469 | 0.0000 | 0.712 |
| 51 | 5.88 | 0.1118 | 0.3210 | 0.6414 | 0.0000 | 0.496 |
| 52 | 5.95 | 0.0736 | 0.2111 | 0.4216 | 0.0000 | 0.754 |
| 53 | 6.14 | 0.1188 | 0.3534 | 0.7096 | 0.0000 | 0.450 |
| 54 | 6.15 | 0.1493 | 0.4854 | 0.9859 | 0.0000 | 0.328 |
| 55 | 6.19 | 0.0901 | 0.2496 | 0.4961 | 0.0000 | 0.638 |
| 56 | 6.23 | 0.0728 | 0.2033 | 0.4047 | 0.0000 | 0.783 |
| 57 | 6.34 | 0.0710 | 0.2001 | 0.3992 | 0.0000 | 0.795 |
| 58 | 6.36 | 0.1431 | 0.4349 | 0.8762 | 0.0000 | 0.366 |
| 59 | 6.40 | 0.0651 | 0.1871 | 0.3740 | 0.0000 | 0.850 |
| 60 | 6.43 | 0.0734 | 0.2060 | 0.4105 | 0.0000 | 0.772 |
| 61 | 6.65 | 0.0734 | 0.2026 | 0.4027 | 0.0000 | 0.786 |
| 62 | 6.85 | 0.0771 | 0.2022 | 0.3990 | 0.0000 | 0.787 |
| 63 | 7.01 | 0.0888 | 0.2653 | 0.5333 | 0.0000 | 0.600 |
| 64 | 7.03 | 0.1104 | 0.3594 | 0.7302 | 0.0000 | 0.443 |
| 65 | 7.15 | 0.0704 | 0.2181 | 0.4404 | 0.0000 | 0.730 |
| 66 | 7.29 | 0.0438 | 0.1354 | 0.2735 | 0.0000 | 1.18 |
| 67 | 7.30 | 0.0459 | 0.1397 | 0.2816 | 0.0000 | 1.14 |
| 68 | 7.39 | 0.0998 | 0.2954 | 0.5934 | 0.0000 | 0.539 |
| 69 | 7.71 | 0.2247 | 0.5894 | 1.1640 | 0.0002 | 0.270 |
| 70 | 7.86 | 0.1460 | 0.3809 | 0.7517 | 0.0001 | 0.418 |
| 71 | 8.34 | 0.1405 | 0.3500 | 0.6862 | 0.0000 | 0.455 |
| 72 | 8.46 | 0.2349 | 0.5734 | 1.1208 | 0.0000 | 0.278 |
| 73 | 8.68 | 0.6930 | 1.6629 | 3.2436 | 0.0022 | 0.0956 |
| 74 | 8.71 | 0.5341 | 1.2881 | 2.5143 | 0.0017 | 0.123 |
| 75 | 9.08 | 0.6449 | 1.5169 | 2.9499 | 0.0050 | 0.105 |
| 76 | 9.39 | 0.4909 | 1.1350 | 2.2018 | 0.0036 | 0.140 |
| 77 | 10.11 | 0.2796 | 0.6559 | 1.2743 | 0.0003 | 0.243 |
| 78 | 10.13 | 0.2625 | 0.6043 | 1.1705 | 0.0023 | 0.262 |
| 79 | 10.58 | 0.1734 | 0.3893 | 0.7511 | 0.0043 | 0.404 |
| 80 | 10.60 | 0.1566 | 0.3497 | 0.6741 | 0.0045 | 0.449 |
| 81 | 10.84 | 0.1763 | 0.3876 | 0.7455 | 0.0115 | 0.399 |
| 82 | 10.85 | 0.1238 | 0.2697 | 0.5180 | 0.0134 | 0.562 |
| 83 | 10.97 | 0.1804 | 0.3935 | 0.7559 | 0.0068 | 0.398 |
| 84 | 11.59 | 0.1783 | 0.3999 | 0.7704 | 0.0001 | 0.398 |

Over the whole mesh at 300 K, with the branches numbered by frequency and the means weighted by heat capacity:

| Branch | Mean THz | Heat capacity (kJ/(m³ K)) | Mean speed (km/s) | Mean width (THz) | Particle conductivity (mW/(m K)) |
| --- | --- | --- | --- | --- | --- |
| 1 | 1.30 | 22.8 | 1.326 | 0.0742 | 96.8 |
| 2 | 1.36 | 22.8 | 1.423 | 0.0653 | 136.0 |
| 3 | 1.54 | 22.8 | 1.296 | 0.0760 | 101.9 |
| 4 | 1.64 | 22.9 | 1.286 | 0.0734 | 71.4 |
| 5 | 1.79 | 22.9 | 1.147 | 0.0663 | 55.4 |
| 6 | 1.91 | 22.9 | 0.850 | 0.0718 | 19.0 |
| 7 | 2.00 | 22.8 | 0.825 | 0.0718 | 17.3 |
| 8 | 2.07 | 22.8 | 0.689 | 0.0743 | 10.4 |
| 9 | 2.16 | 22.8 | 0.612 | 0.0748 | 10.2 |
| 10 | 2.21 | 22.8 | 0.564 | 0.0736 | 13.1 |
| 11 | 2.28 | 22.8 | 0.618 | 0.0852 | 7.7 |
| 12 | 2.32 | 22.8 | 0.559 | 0.0899 | 5.9 |
| 13 | 2.40 | 22.7 | 0.626 | 0.0890 | 7.3 |
| 14 | 2.44 | 22.7 | 0.519 | 0.0801 | 5.4 |
| 15 | 2.51 | 22.7 | 0.470 | 0.0764 | 5.1 |
| 16 | 2.54 | 22.7 | 0.468 | 0.0809 | 4.4 |
| 17 | 2.70 | 22.7 | 0.613 | 0.1013 | 6.5 |
| 18 | 2.73 | 22.7 | 0.605 | 0.1006 | 5.9 |
| 19 | 2.82 | 22.6 | 0.646 | 0.1111 | 5.7 |
| 20 | 2.86 | 22.6 | 0.727 | 0.1174 | 7.1 |
| 21 | 3.03 | 22.6 | 0.763 | 0.1474 | 6.3 |
| 22 | 3.08 | 22.6 | 0.798 | 0.1498 | 6.9 |
| 23 | 3.14 | 22.6 | 0.635 | 0.1569 | 4.2 |
| 24 | 3.19 | 22.5 | 0.619 | 0.1502 | 4.5 |
| 25 | 3.30 | 22.5 | 0.611 | 0.1634 | 3.3 |
| 26 | 3.34 | 22.5 | 0.632 | 0.1603 | 4.0 |
| 27 | 3.41 | 22.5 | 0.685 | 0.1767 | 4.2 |
| 28 | 3.49 | 22.4 | 0.573 | 0.1871 | 2.6 |
| 29 | 3.60 | 22.4 | 0.432 | 0.1792 | 1.8 |
| 30 | 3.65 | 22.4 | 0.497 | 0.1950 | 1.9 |
| 31 | 3.70 | 22.4 | 0.555 | 0.2141 | 2.2 |
| 32 | 3.75 | 22.4 | 0.634 | 0.2037 | 3.0 |
| 33 | 3.89 | 22.3 | 0.635 | 0.2274 | 2.9 |
| 34 | 3.95 | 22.3 | 0.555 | 0.2316 | 1.8 |
| 35 | 4.08 | 22.2 | 0.605 | 0.2683 | 2.2 |
| 36 | 4.13 | 22.2 | 0.477 | 0.2836 | 1.5 |
| 37 | 4.23 | 22.2 | 0.519 | 0.3018 | 1.6 |
| 38 | 4.28 | 22.2 | 0.600 | 0.3075 | 2.3 |
| 39 | 4.40 | 22.1 | 0.672 | 0.3388 | 2.4 |
| 40 | 4.46 | 22.1 | 0.665 | 0.3568 | 2.0 |
| 41 | 4.61 | 22.0 | 0.702 | 0.3513 | 2.1 |
| 42 | 4.68 | 22.0 | 0.694 | 0.3238 | 2.2 |
| 43 | 4.83 | 21.9 | 0.631 | 0.3092 | 1.9 |
| 44 | 4.90 | 21.9 | 0.808 | 0.3211 | 2.8 |
| 45 | 5.04 | 21.8 | 0.641 | 0.3342 | 1.6 |
| 46 | 5.10 | 21.8 | 0.625 | 0.3196 | 1.7 |
| 47 | 5.26 | 21.7 | 0.733 | 0.3295 | 2.3 |
| 48 | 5.33 | 21.7 | 0.688 | 0.3349 | 2.0 |
| 49 | 5.61 | 21.5 | 0.636 | 0.2879 | 2.0 |
| 50 | 5.68 | 21.5 | 0.723 | 0.2889 | 2.4 |
| 51 | 5.84 | 21.4 | 0.490 | 0.3081 | 1.6 |
| 52 | 5.89 | 21.4 | 0.539 | 0.2902 | 1.8 |
| 53 | 6.03 | 21.3 | 0.529 | 0.2873 | 1.5 |
| 54 | 6.07 | 21.3 | 0.455 | 0.2914 | 1.1 |
| 55 | 6.22 | 21.2 | 0.422 | 0.3175 | 0.9 |
| 56 | 6.26 | 21.2 | 0.421 | 0.3242 | 0.9 |
| 57 | 6.36 | 21.1 | 0.409 | 0.3173 | 0.8 |
| 58 | 6.40 | 21.1 | 0.368 | 0.3407 | 0.5 |
| 59 | 6.48 | 21.1 | 0.456 | 0.3089 | 1.0 |
| 60 | 6.53 | 21.0 | 0.455 | 0.3166 | 1.0 |
| 61 | 6.67 | 21.0 | 0.388 | 0.2777 | 0.8 |
| 62 | 6.72 | 20.9 | 0.498 | 0.2791 | 1.2 |
| 63 | 6.81 | 20.9 | 0.421 | 0.2725 | 0.9 |
| 64 | 6.86 | 20.9 | 0.456 | 0.2673 | 1.0 |
| 65 | 6.98 | 20.8 | 0.502 | 0.2671 | 1.4 |
| 66 | 7.03 | 20.8 | 0.525 | 0.2613 | 1.5 |
| 67 | 7.21 | 20.6 | 0.577 | 0.1962 | 2.6 |
| 68 | 7.22 | 20.6 | 0.591 | 0.2021 | 2.6 |
| 69 | 7.62 | 20.4 | 0.481 | 0.3401 | 0.9 |
| 70 | 7.66 | 20.4 | 0.544 | 0.3051 | 1.3 |
| 71 | 7.96 | 20.2 | 0.809 | 0.4572 | 1.8 |
| 72 | 8.00 | 20.1 | 0.861 | 0.4790 | 1.9 |
| 73 | 8.85 | 19.5 | 0.555 | 1.4432 | 0.3 |
| 74 | 8.93 | 19.5 | 0.709 | 1.4133 | 0.5 |
| 75 | 9.21 | 19.3 | 0.528 | 1.2561 | 0.3 |
| 76 | 9.30 | 19.2 | 0.501 | 1.2271 | 0.2 |
| 77 | 10.23 | 18.5 | 0.282 | 0.5682 | 0.2 |
| 78 | 10.26 | 18.5 | 0.313 | 0.5623 | 0.2 |
| 79 | 10.58 | 18.2 | 0.600 | 0.4331 | 1.0 |
| 80 | 10.66 | 18.2 | 0.604 | 0.4244 | 1.1 |
| 81 | 10.86 | 18.0 | 0.395 | 0.3941 | 0.5 |
| 82 | 10.95 | 17.9 | 0.578 | 0.3934 | 1.1 |
| 83 | 11.19 | 17.8 | 0.969 | 0.4029 | 2.5 |
| 84 | 11.32 | 17.6 | 1.039 | 0.4199 | 2.8 |

The heat capacity comes to 1.80 MJ/(m³ K), and the last column to 0.715 W/(m K). The mean mode moves at 0.64 km/s and has a width of 0.29 THz, against a mean spacing between branches of 11.77/84 = 0.14 THz. Weighted by the particle conductivity, the median speed is 2.04 km/s, the median lifetime 3.7 ps and the median mean free path 8.0 nm.

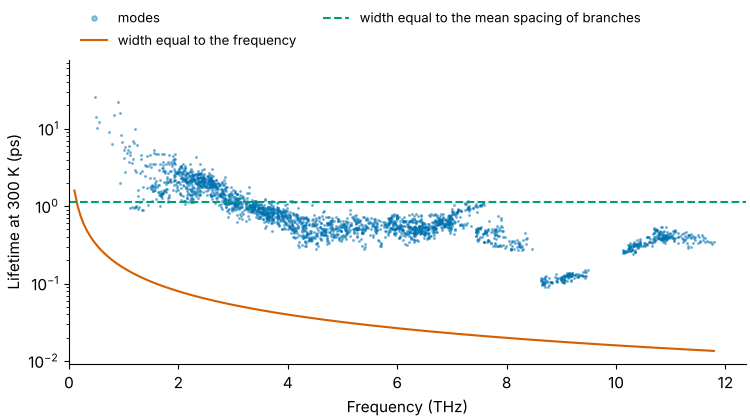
The lifetimes at 300 K of 2,500 modes of S1, picked at random from the mesh's distinct wave vectors. Modes below the dashed line overlap their neighbours, as do some above it where branches crowd. Below the solid line a mode would hardly oscillate, and none of those drawn lies there.

### The conductivity

Conductivities are in W/(m K). x, y and z are the Cartesian axes in which the conventional cell's unit vectors are a = (1.000, 0.000, 0.000), b = (0.000, 1.000, 0.000), c = (0.000, 0.000, 1.000).

| T (K) | xx | yy | zz | yz | xz | xy | Mean as particles | Mean between branches | Mean in total | Width ÷ frequency, capped at 100%, mean by heat capacity |
| --- | --- | --- | --- | --- | --- | --- | --- | --- | --- | --- |
| 50 | 3.506 | 9.472 | 5.139 | 0.000 | 0.000 | 0.000 | 5.958 | 0.081 | 6.039 | 0.5% |
| 100 | 1.761 | 3.807 | 2.072 | 0.000 | 0.000 | 0.000 | 2.345 | 0.201 | 2.546 | 1.5% |
| 150 | 1.291 | 2.511 | 1.410 | 0.000 | 0.000 | 0.000 | 1.479 | 0.259 | 1.737 | 2.5% |
| 200 | 1.063 | 1.940 | 1.127 | 0.000 | 0.000 | 0.000 | 1.087 | 0.290 | 1.377 | 3.5% |
| 300 | 0.836 | 1.402 | 0.867 | 0.000 | 0.000 | 0.000 | 0.715 | 0.320 | 1.035 | 5.3% |
| 400 | 0.721 | 1.139 | 0.743 | 0.000 | 0.000 | 0.000 | 0.534 | 0.334 | 0.868 | 7.1% |
| 500 | 0.651 | 0.981 | 0.670 | 0.000 | 0.000 | 0.000 | 0.426 | 0.341 | 0.767 | 9.0% |
| 600 | 0.603 | 0.875 | 0.620 | 0.000 | 0.000 | 0.000 | 0.355 | 0.345 | 0.699 | 10.8% |
| 750 | 0.552 | 0.767 | 0.570 | 0.000 | 0.000 | 0.000 | 0.284 | 0.346 | 0.630 | 13.5% |
| 900 | 0.515 | 0.694 | 0.535 | 0.000 | 0.000 | 0.000 | 0.236 | 0.345 | 0.581 | 16.2% |

At 300 K the principal values are 0.836, 0.867 and 1.40, and the terms between branches give 31% of the mean. From 300 to 600 K the mean goes as T to the power −0.57, where particles with a classical heat capacity would give −1. The value at 50 K hangs on few modes, and is the least sure.

With the heat capacity C, the mean conductivity gives the diffusivity κ/C, which sets how fast a change of temperature spreads, and the effusivity √(κC), which sets how much heat a surface takes up.

| T (K) | κ (W/(m K)) | C (MJ/(m³ K)) | Diffusivity (mm²/s) | Effusivity (W √s/(m² K)) |
| --- | --- | --- | --- | --- |
| 100 | 2.55 | 1.20 | 2.13 | 1740 |
| 300 | 1.04 | 1.80 | 0.574 | 1370 |
| 600 | 0.699 | 1.90 | 0.368 | 1150 |

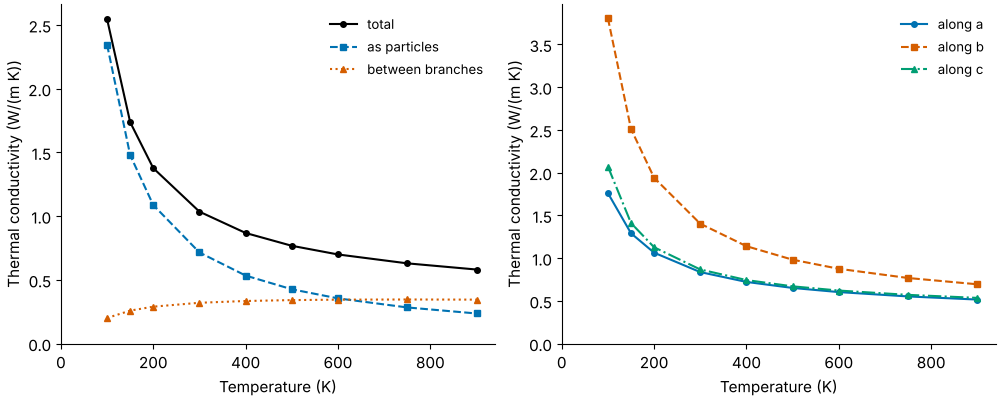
The lattice's thermal conductivity of S1, from the first run (on a mesh, with Lorentzian lines), as the mean over directions with its two parts (left), and in total along the conventional cell's axes (right).

### Which phonons carry it

| Frequency (THz) | Particle conductivity at 300 K (mW/(m K)) |
| --- | --- |
| 0.00 to 0.59 | 49.4 |
| 0.59 to 1.18 | 195.7 |
| 1.18 to 1.77 | 194.6 |
| 1.77 to 2.36 | 108.1 |
| 2.36 to 2.95 | 45.2 |
| 2.95 to 3.54 | 34.6 |
| 3.54 to 4.13 | 16.6 |
| 4.13 to 4.72 | 13.6 |
| 4.72 to 5.31 | 10.4 |
| 5.31 to 5.89 | 9.6 |
| 5.89 to 6.48 | 7.3 |
| 6.48 to 7.07 | 7.8 |
| 7.07 to 7.66 | 7.3 |
| 7.66 to 8.25 | 3.8 |
| 8.25 to 8.84 | 0.6 |
| 8.84 to 9.43 | 1.1 |
| 9.43 to 10.02 | 0.0 |
| 10.02 to 10.61 | 1.2 |
| 10.61 to 11.20 | 4.7 |
| 11.20 to 11.79 | 3.5 |

| Mean free path up to (nm) | Share of the particle conductivity |
| --- | --- |
| 0.12 | 0.2% |
| 0.24 | 1.2% |
| 0.48 | 6.9% |
| 0.96 | 15.5% |
| 1.9 | 26.6% |
| 3.9 | 36.5% |
| 7.7 | 49.6% |
| 15 | 65.8% |
| 31 | 81.6% |
| 62 | 93.6% |

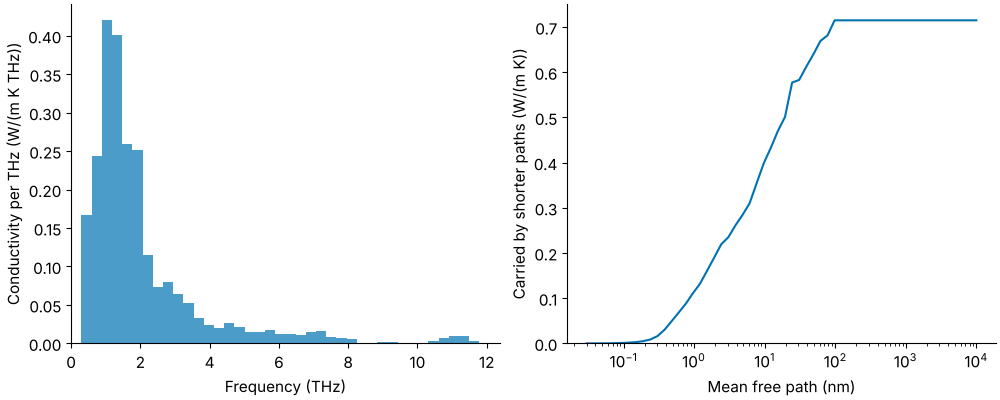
Which phonons of S1 carry the particle part of the conductivity at 300 K, by frequency (left) and accumulated over mean free path (right). Half of it comes from under 1.4 THz, and half from paths shorter than 8.0 nm.

Walls a distance L apart add a rate of about v/L to each mode. This is the mean conductivity with them, taking the terms between branches as unchanged, beside that of an isotopically pure crystal.

| T (K) | Large crystal | L = 10 nm | L = 30 nm | L = 100 nm | L = 1,000 nm | No isotopes |
| --- | --- | --- | --- | --- | --- | --- |
| 100 | 2.55 | 0.958 | 1.38 | 1.85 | 2.41 | 2.55 |
| 300 | 1.04 | 0.722 | 0.845 | 0.947 | 1.02 | 1.04 |
| 600 | 0.699 | 0.586 | 0.639 | 0.675 | 0.696 | 0.700 |

### Convergence

At 300 K, as means over directions in W/(m K):

| Run | Wave vectors | Range of the constants (Å) | As particles | Between branches | Total |
| --- | --- | --- | --- | --- | --- |
| Main | 192 | 6.01 | 0.715 | 0.320 | 1.035 |
| Coarser mesh | 84 | 6.01 | 0.539 | 0.365 | 0.904 |
| Coarser mesh and shorter range | 84 | 4.98 | 0.554 | 0.365 | 0.919 |

The bar below also uses the test against r²SCAN+rVV10 that was made for the thermal expansion, in which the potential's harmonic forces were 0.98 times DFT's, and its anharmonic ones 0.93 times.

The runs' differences give an error bar on the mean at 300 K. Where the finer mesh gives more, what a mesh misses is taken to go as its spacing. The particle part goes as the harmonic constants to the power 3.5, over the square of the cubic ones, and the coherence roughly as the root of the harmonic ones. Scaling each set to match DFT's forces gives the last two rows.

| Source | Arithmetic | Change (W/(m K)) |
| --- | --- | --- |
| Mesh, carried on to an endless one | (1.035 − 0.904)/(∛(192/84) − 1) | 0.413 |
| Range of the constants | 0.919 − 0.904 | 0.015 |
| The potential against DFT, in the particle part | 0.715 × (0.93²/0.98^3.5 − 1) | −0.051 |
| The potential against DFT, in the coherence | 0.320 × (1/√0.98 − 1) | 0.003 |

The root of the sum of their squares is 0.416 W/(m K).

A finite mesh misses the longest sound waves, and relaxation times treat collisions that keep the crystal momentum as if they resisted the flow. Both tend to make the value too low, and leaving out four-phonon scattering and defects makes it too high.

## The polymorph's values

At 300 K the mean is 1.0 ± 0.4 W/(m K). That bar is the mean's alone, and covers the mesh and the range of the third-order constants, and the potential's difference from DFT. It doesn't cover the harmonic supercell's size, four-phonon scattering, the shift of frequencies with temperature or defects, which may matter more.

At 300 K S1 conducts 0.836, 1.40 and 0.867 W/(m K) along its conventional axes a, b and c. Half of its particle part comes from mean free paths under 8.0 nm, and grains of 30 nm would bring the mean down to 0.845 W/(m K).

A screw axis or glide plane pairs bands on the zone's faces. Where the mesh has points there, their heat can be counted as coherence, so that share may be too high and the particle part too low. The total is hardly affected, but the figures for grains and free paths rest on the particle part. In S1 a coarser mesh changes the value at 300 K by −13%, so it isn't converged to better than that. In S1 47% of the rms force at 600 K isn't harmonic, so its values at that temperature and above are rough. No separate long-range electric term is added to the phonons, so the splitting of longitudinal from transverse optical modes is missing at Γ and rough near it. The values are for a perfect crystal, and assume that the phase survives at each temperature.


